# Polymorphs under pressure: Rb3Sb5Br28, polymorph S1

DFT here is VASP in r²SCAN+rVV10.

The nominal charges in Rb3Sb5Br28 are Rb +1, Sb +5 and Br -1.

## The polymorphs of Rb3Sb5Br28 under pressure

Pressure favours the denser polymorph, since its free energy rises at a rate equal to its volume. All are counted from S1, which has the lowest free energy at 300 K among those calculated in DFT, though it need not have the lowest static energy. To first order, one that lies ΔF above it and differs in volume by ΔV overtakes it at P = −ΔF/ΔV, where one GPa times one Å³ is 6.2415 meV. The static energy ΔE gives a second estimate, without vibrations or the orderings' entropy.

No new runs are needed for this. A static energy is that of the polymorph's lowest state, as it was relaxed for the ranking in r²SCAN+rVV10, with no spin–orbit coupling, and a volume is the mean over its states by their shares at 300 K. The free energies are those of the polymorphs' ranking, which adds the learned potential's harmonic vibrations and the orderings' entropy to DFT's energies. A relaxation settles a volume only roughly, so a ΔV within a chosen 0.5%, here 0.173 Å³/atom, is taken to leave the crossing unresolved.

| polymorph | volume (Å³/atom) | ΔV (Å³/atom) | ΔF at 300 K (meV/atom) | static ΔE (meV/atom) | crossing at 300 K (GPa) | static crossing (GPa) |
| --- | --- | --- | --- | --- | --- | --- |
| S1 | 34.608 | 0.000 | 0.00 | 0.00 | — | — |
| S7 | 35.046 | +0.438 | +0.96 | +1.15 | none | none |
| S4 | 34.645 | +0.037 | +1.26 | +0.23 | unresolved | unresolved |
| S2 | 34.908 | +0.300 | +1.75 | +1.51 | none | none |
| S5 | 35.117 | +0.509 | +2.09 | +3.13 | none | none |
| S3 | 34.309 | -0.299 | +2.59 | +2.01 | 1.39 | 1.08 |
| S22 | 34.399 | -0.209 | +2.93 | +4.39 | 2.25 | above 2.3 |
| S6 | 34.485 | -0.123 | +2.95 | +1.25 | unresolved | unresolved |
| S8 | 34.739 | +0.131 | +3.22 | +4.83 | unresolved | unresolved |
| S161 | 35.978 | +1.370 | +14.13 | +13.20 | none | none |
| S748 | 35.361 | +0.753 | +15.63 | +20.24 | none | none |
| S634 | 35.869 | +1.261 | +20.90 | +22.44 | none | none |

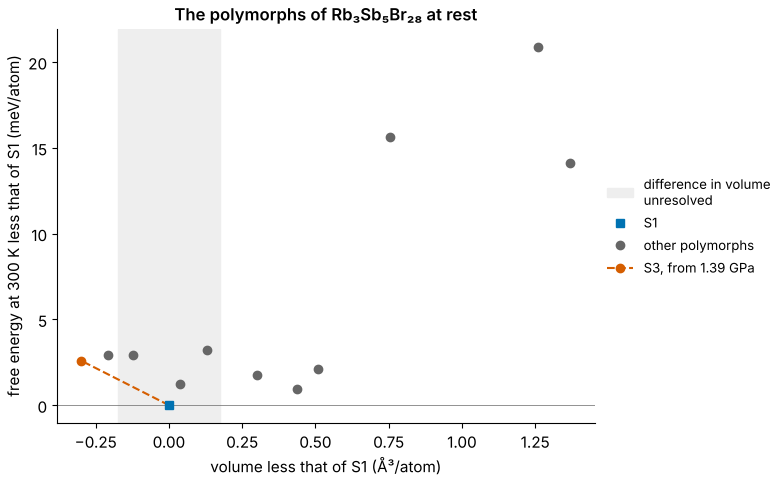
Each polymorph's free energy at 300 K against its static volume, both counted from those of S1. Pressure favours the points to the left. A dashed line leads to each polymorph that takes over, and its steepness is proportional to the pressure at which it does.

First order neglects that two polymorphs may compress differently, so it holds only at a pressure that is small beside the bulk modulus. That of S1 is 11.4 GPa, and the order is followed to a fifth of it, 2.3 GPa. At 300 K, S3 takes over from S1 at 2.59/(0.299 × 6.2415) = 1.39 GPa. Moving their difference in volume by 0.173 either way makes that 0.88 to above 2.3 GPa, and each meV per atom of error in their free energies moves it by 0.54 GPa. Allowing for a volume that is up to 0.173 Å³/atom smaller than calculated, S22 might overtake S1 below 1.39 GPa. Allowing for a volume that is up to 0.173 Å³/atom smaller than calculated, S22 might overtake S3 below 2.3 GPa.

warning: A takeover at over about a twelfth of the bulk modulus can be far off in first order, or not happen at all. The less dense polymorph is often the softer, so the difference in volume shrinks under pressure, which no range here covers.

### How far to trust it

The thermal terms are the learned potential's and harmonic, which is poor for a polymorph with soft modes, and nothing here measures their error. The volumes are static ones at rest, so thermal expansion is left out. Only polymorphs that were calculated in DFT are compared, so a denser one that is high at rest would be missed, and so would decomposition into other compounds.
